# Molecular dynamics: survival, melting and thermal motion: KAsPo3, polymorph S1

The nominal charges in KAsPo3 are K +1, As +5 and Po -2.

Classical molecular dynamics in the open learned potential PET-MAD (pet-mad-s v1.6.0), which learned r²SCAN, by velocity Verlet with stochastic rescaling of the velocities and of the cell, which sample the constant-temperature, constant-pressure ensemble. It asks whether the structure survives heat, where it melts, and how its atoms move. The nuclei are classical, which overstates the heat capacity and the expansion of light or stiffly bound atoms near room temperature, and understates their motion. The potential has no explicit electrons. The runs last tens of picoseconds in small boxes, so surviving them shows that nothing happens quickly, and says nothing of slow decomposition. PET-MAD has no spin–orbit coupling, and no bar covers that. The atomic mass is taken as 209 for Po, and the heat and damage of radioactive decay are left out.

## The box

Relaxed again in the learned potential PET-MAD, the cell has 10 atoms, with a = 6.476, b = 6.807 and c = 9.662 Å, α = 73.8°, β = 78.8° and γ = 74.2°. Its volume is 39.029 Å³ per atom, 5.0% more than in r²SCAN+rVV10. This is the smallest cell with its shortest edges, and all directions below refer to it.

| Atom | Element | x | y | z |
| --- | --- | --- | --- | --- |
| 1 | K | 0.3211 | 0.9363 | 0.2655 |
| 2 | K | 0.6784 | 0.0639 | 0.7341 |
| 3 | As | 0.8184 | 0.5187 | 0.9720 |
| 4 | As | 0.1821 | 0.4809 | 0.0275 |
| 5 | Po | 0.8199 | 0.1130 | 0.1113 |
| 6 | Po | 0.1796 | 0.8876 | 0.8894 |
| 7 | Po | 0.5834 | 0.3853 | 0.3629 |
| 8 | Po | 0.9317 | 0.5358 | 0.6774 |
| 9 | Po | 0.0688 | 0.4652 | 0.3225 |
| 10 | Po | 0.4166 | 0.6131 | 0.6376 |

It was repeated 3×2×2 times, which gives 120 atoms and a box 12.7 Å wide at its narrowest. The time step was 3 fs, set by the lightest atom.

## Heating until it flows

Three independent runs began at 100 K and were heated at 20 K/ps at zero pressure, with the cell free to change size and shape. The first run's table has every element. Each row is a mean over 2 ps. An element's order is the projection of its 20 strongest Bragg amplitudes on those of the crystal at rest, Re Σ F(hkl) F₀(hkl)* / Σ |F₀(hkl)|². Vibration lowers it gently, and melting takes it to 0. Its move is the mean squared shift, in Å², of its atoms' mean positions since two rows before. The order counts as lost from where its mean over the atoms stays under 0.25, which sliding layers or turning groups can bring about too. The box flows from where every element's move stays over 1.5 Å².

| T (K) | Enthalpy (meV/atom) | V (Å³/atom) | K order | As order | Po order | Mean order | K move | As move | Po move |
| --- | --- | --- | --- | --- | --- | --- | --- | --- | --- |
| 120 | 0.0 | 39.339 | 0.96 | 0.98 | 0.96 | 0.96 | 0.00 | 0.00 | 0.00 |
| 160 | 8.6 | 39.273 | 0.94 | 0.98 | 0.96 | 0.96 | 0.01 | 0.01 | 0.01 |
| 199 | 21.0 | 39.422 | 0.92 | 0.97 | 0.94 | 0.94 | 0.01 | 0.00 | 0.00 |
| 239 | 33.8 | 39.765 | 0.90 | 0.97 | 0.92 | 0.93 | 0.01 | 0.01 | 0.01 |
| 279 | 40.1 | 40.011 | 0.89 | 0.96 | 0.92 | 0.92 | 0.01 | 0.01 | 0.01 |
| 319 | 51.6 | 39.987 | 0.87 | 0.95 | 0.89 | 0.90 | 0.03 | 0.01 | 0.02 |
| 358 | 67.1 | 39.994 | 0.84 | 0.95 | 0.88 | 0.88 | 0.02 | 0.01 | 0.01 |
| 398 | 77.5 | 40.639 | 0.83 | 0.93 | 0.85 | 0.86 | 0.05 | 0.02 | 0.03 |
| 438 | 86.7 | 40.662 | 0.81 | 0.94 | 0.86 | 0.87 | 0.03 | 0.02 | 0.03 |
| 478 | 96.8 | 41.251 | 0.80 | 0.94 | 0.85 | 0.86 | 0.04 | 0.01 | 0.02 |
| 518 | 108.9 | 41.662 | 0.78 | 0.91 | 0.82 | 0.83 | 0.04 | 0.02 | 0.02 |
| 557 | 126.2 | 41.199 | 0.68 | 0.91 | 0.79 | 0.79 | 0.18 | 0.05 | 0.04 |
| 597 | 138.8 | 41.001 | 0.54 | 0.88 | 0.70 | 0.70 | 0.62 | 0.13 | 0.15 |
| 637 | 150.2 | 41.693 | 0.58 | 0.86 | 0.71 | 0.71 | 0.36 | 0.11 | 0.10 |
| 677 | 155.3 | 41.407 | 0.70 | 0.91 | 0.77 | 0.78 | 0.64 | 0.12 | 0.15 |
| 716 | 168.0 | 41.423 | 0.58 | 0.86 | 0.71 | 0.71 | 0.80 | 0.26 | 0.24 |
| 756 | 185.4 | 41.545 | 0.53 | 0.86 | 0.66 | 0.67 | 0.41 | 0.15 | 0.18 |
| 796 | 195.0 | 41.587 | 0.38 | 0.77 | 0.54 | 0.56 | 0.97 | 0.15 | 0.26 |
| 836 | 218.4 | 41.746 | 0.47 | 0.80 | 0.58 | 0.60 | 0.59 | 0.30 | 0.29 |
| 876 | 220.3 | 42.590 | 0.34 | 0.76 | 0.52 | 0.53 | 2.26 | 0.66 | 0.76 |
| 915 | 243.2 | 42.300 | 0.33 | 0.77 | 0.43 | 0.48 | 1.55 | 0.24 | 0.43 |
| 955 | 296.4 | 42.743 | 0.20 | 0.54 | 0.20 | 0.27 | 3.16 | 1.10 | 1.73 |
| 995 | 331.5 | 43.468 | 0.03 | 0.35 | 0.09 | 0.13 | 4.53 | 1.81 | 3.10 |
| 1035 | 340.9 | 44.160 | 0.06 | 0.15 | 0.02 | 0.06 | 6.19 | 4.33 | 7.05 |
| 1074 | 369.6 | 44.900 | 0.04 | 0.07 | 0.00 | 0.02 | 8.29 | 6.68 | 9.44 |
| 1114 | 412.3 | 44.901 | -0.03 | 0.04 | -0.02 | -0.01 | 11.85 | 5.75 | 8.27 |
| 1154 | 379.5 | 46.255 | -0.02 | -0.03 | -0.02 | -0.02 | 13.19 | 10.23 | 10.83 |
| 1194 | 415.7 | 48.010 | 0.02 | 0.02 | 0.00 | 0.01 | 13.30 | 16.92 | 13.01 |

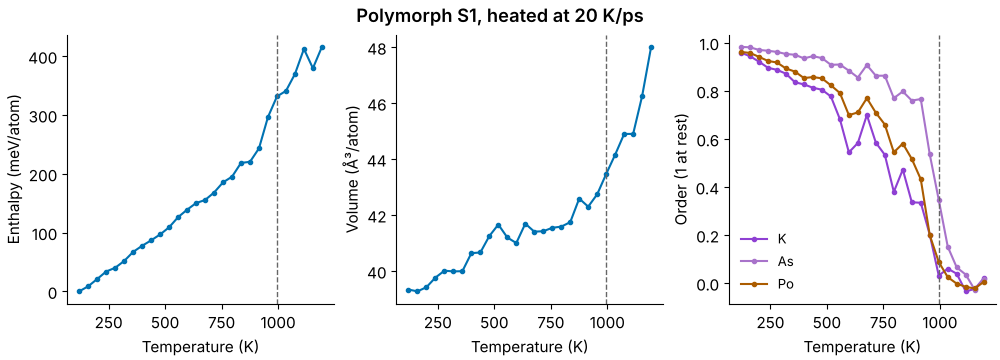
The enthalpy (from the first point), volume and each element's order as polymorph S1 is heated at 20 K/ps in the learned potential PET-MAD. The dashed line, at 995 K, is where the order's mean over the atoms falls under 0.25 for good.

Heated at 20 K/ps, the crystal lost its order at about 995 K and flowed from there. A perfect crystal with no surface superheats at this rate, so it would melt below where it flowed.

Another run, with the order's mean over the atoms, and the least move among the elements:

| T (K) | Enthalpy (meV/atom) | V (Å³/atom) | Mean order | Move |
| --- | --- | --- | --- | --- |
| 120 | 0.0 | 39.219 | 0.97 | 0.00 |
| 160 | 10.4 | 39.465 | 0.96 | 0.00 |
| 199 | 19.2 | 39.601 | 0.95 | 0.00 |
| 239 | 30.3 | 39.720 | 0.93 | 0.01 |
| 279 | 39.1 | 39.639 | 0.93 | 0.01 |
| 319 | 52.4 | 39.868 | 0.91 | 0.01 |
| 358 | 65.5 | 40.192 | 0.89 | 0.01 |
| 398 | 70.1 | 40.252 | 0.88 | 0.03 |
| 438 | 89.3 | 40.604 | 0.87 | 0.01 |
| 478 | 95.3 | 40.416 | 0.87 | 0.03 |
| 518 | 109.3 | 40.417 | 0.83 | 0.03 |
| 557 | 115.9 | 40.986 | 0.83 | 0.02 |
| 597 | 134.2 | 41.453 | 0.78 | 0.05 |
| 637 | 142.3 | 41.441 | 0.78 | 0.06 |
| 677 | 160.7 | 41.378 | 0.78 | 0.10 |
| 716 | 161.3 | 40.557 | 0.73 | 0.05 |
| 756 | 181.3 | 41.338 | 0.64 | 0.25 |
| 796 | 197.6 | 41.899 | 0.64 | 0.35 |
| 836 | 230.9 | 42.183 | 0.48 | 0.97 |
| 876 | 242.0 | 42.322 | 0.51 | 0.26 |
| 915 | 259.6 | 43.290 | 0.43 | 1.17 |
| 955 | 294.6 | 43.750 | 0.36 | 1.58 |
| 995 | 324.5 | 44.761 | 0.18 | 2.60 |
| 1035 | 364.7 | 45.125 | 0.06 | 5.94 |
| 1074 | 378.2 | 45.960 | 0.01 | 8.81 |
| 1114 | 397.1 | 46.799 | 0.00 | 9.64 |
| 1154 | 398.6 | 46.244 | 0.00 | 9.22 |
| 1194 | 414.2 | 46.621 | -0.02 | 11.24 |

Another run, with the order's mean over the atoms, and the least move among the elements:

| T (K) | Enthalpy (meV/atom) | V (Å³/atom) | Mean order | Move |
| --- | --- | --- | --- | --- |
| 120 | 0.0 | 39.277 | 0.97 | 0.00 |
| 160 | 10.6 | 39.221 | 0.96 | 0.00 |
| 199 | 18.9 | 39.285 | 0.95 | 0.00 |
| 239 | 28.3 | 39.562 | 0.94 | 0.01 |
| 279 | 42.5 | 39.513 | 0.94 | 0.01 |
| 319 | 51.6 | 39.924 | 0.92 | 0.00 |
| 358 | 66.4 | 40.607 | 0.90 | 0.01 |
| 398 | 72.9 | 40.226 | 0.90 | 0.01 |
| 438 | 82.7 | 39.982 | 0.89 | 0.01 |
| 478 | 91.9 | 39.526 | 0.88 | 0.01 |
| 518 | 113.1 | 40.461 | 0.86 | 0.01 |
| 557 | 116.6 | 41.038 | 0.82 | 0.01 |
| 597 | 127.4 | 41.349 | 0.82 | 0.03 |
| 637 | 145.3 | 41.156 | 0.73 | 0.12 |
| 677 | 187.1 | 42.377 | 0.66 | 0.10 |
| 716 | 183.1 | 41.850 | 0.61 | 0.31 |
| 756 | 194.8 | 41.546 | 0.54 | 0.15 |
| 796 | 217.2 | 42.690 | 0.50 | 0.23 |
| 836 | 234.7 | 43.946 | 0.50 | 0.28 |
| 876 | 247.8 | 43.549 | 0.42 | 0.32 |
| 915 | 256.4 | 43.358 | 0.47 | 0.45 |
| 955 | 266.0 | 42.119 | 0.38 | 0.99 |
| 995 | 287.9 | 42.319 | 0.35 | 0.89 |
| 1035 | 313.3 | 42.340 | 0.23 | 1.84 |
| 1074 | 353.0 | 44.319 | 0.09 | 4.04 |
| 1114 | 384.8 | 45.147 | 0.03 | 6.08 |
| 1154 | 420.9 | 45.748 | 0.02 | 12.14 |
| 1194 | 427.9 | 46.080 | 0.00 | 15.35 |
| 1234 | 429.7 | 47.010 | 0.02 | 17.44 |

Read in the same way, the runs give:

| Run | Order lost (K) | Flows (K) |
| --- | --- | --- |
| 1 | 995 | 995 |
| 2 | 995 | 955 |
| 3 | 1035 | 1035 |

Over 3 independent heating runs the order was lost at 1008 ± 20 K. That error is the runs' scatter, and leaves out the potential's own. It is the standard error of the mean, or half the step between rows if that is larger.

## The crystal beside its own melt

A second copy of the box was melted, and cooled to 720 K. That melt and the crystal were each followed there for 4 ps at zero pressure. The enthalpy is from the crystal at rest. Errors are from five blocks, and are doubled, since blocks so short are correlated.

|  | Enthalpy (meV/atom) | V (Å³/atom) |
| --- | --- | --- |
| Crystal | 205.9 ± 6.3 | 41.277 ± 0.069 |
| Melt | 314.4 ± 6.1 | 44.145 ± 0.354 |

So the heat of melting at that temperature is 314.4 − 205.9 = 108 ± 9 meV per atom, and the volume changes by 44.145/41.277 − 1 = 7%. A melt that is thick at that temperature may not have had time to settle, which those errors leave out.

A surface takes away the barrier to melting, so such a melt was stacked on a slab of the crystal 37.6 Å thick, cut across the a axis where that leaves the least dipole. That gave 360 atoms, 58.8 Å long, with two interfaces of 264 Å². Copies settled for 2 ps at each temperature and then ran for 20 ps at zero pressure. Melting takes up heat and freezing gives it out, so the enthalpy shows which side grows. The table has it in meV per atom, from the mean of each run's first three values.

| Time (ps) | 580 K | 650 K | 720 K | 800 K | 870 K | 940 K |
| --- | --- | --- | --- | --- | --- | --- |
| 0.5 | -0.5 | -1.0 | 3.3 | -2.5 | -2.6 | -1.9 |
| 1.5 | 6.4 | 3.0 | 1.5 | 2.0 | -4.9 | -1.1 |
| 2.5 | -5.9 | -2.0 | -4.8 | 0.5 | 7.5 | 3.0 |
| 3.5 | -6.0 | -5.2 | -1.3 | 6.7 | 13.7 | 4.9 |
| 4.5 | -4.3 | -4.4 | 8.5 | 5.0 | 11.2 | 1.4 |
| 5.5 | -10.5 | -15.9 | 10.0 | 1.6 | 16.5 | 12.6 |
| 6.5 | -4.7 | -23.2 | 4.6 | 0.0 | 19.2 | 11.4 |
| 7.5 | -8.4 | -18.5 | 6.6 | 7.7 | 20.0 | 17.8 |
| 8.5 | -13.9 | -15.1 | 11.8 | 9.7 | 24.3 | 28.1 |
| 9.5 | -8.9 | -5.5 | 17.4 | 16.6 | 18.0 | 23.6 |
| 10.5 | -14.5 | -11.1 | 10.5 | 19.0 | 35.0 | 24.5 |
| 11.5 | -12.6 | -11.7 | 8.6 | 20.3 | 29.8 | 30.1 |
| 12.5 | -20.0 | -11.0 | 11.7 | 29.4 | 23.3 | 22.5 |
| 13.5 | -16.0 | -17.7 | 5.0 | 20.5 | 22.4 | 40.5 |
| 14.5 | -9.5 | -3.6 | 8.4 | 10.3 | 17.0 | 46.3 |
| 15.5 | -14.9 | -13.8 | 11.3 | 11.3 | 24.9 | 42.1 |
| 16.5 | -22.7 | -20.2 | 10.5 | 17.4 | 24.9 | 38.2 |
| 17.5 | -25.0 | -15.9 | 12.3 | 23.9 | 35.1 | 44.8 |
| 18.5 | -23.6 | -18.1 | 6.8 | 22.1 | 29.9 | 38.5 |
| 19.5 | -24.2 | -10.9 | 1.9 | 16.8 | 41.3 | 31.2 |

The mean of the last three values, over the heat of melting of 108 meV per atom, is the run's rise, which is about the share of the box that melted between those times. It misses what melted sooner, so it can be small in a hot run whose slab has gone. Its error is from the scatter between successive values, taken 1.6 times since they are correlated. The table also gives the share of each element's atoms in the slab that ended within 1.5 Å of where they began, and the share of the melt's atoms within 0.7 Å of the crystal's lattice, carried on beyond its faces, at the start and at the end. A run melts if its rise is over 6% and over twice its error. If instead no element kept 30% of its places, its slab counts as gone, by melting while it settled, provided that a colder run melted. Otherwise it has only left its places, as sliding would do too. It grows if half the melt ends on the lattice, or if the enthalpy fell by 6% and the share on the lattice rose by 10 points, since a cold melt also gives out heat by relaxing.

| T (K) | Rise (%) | K kept (%) | As kept (%) | Po kept (%) | Melt on the lattice (%) | Verdict |
| --- | --- | --- | --- | --- | --- | --- |
| 580 | -22 ± 5 | 67 | 92 | 88 | 1 to 4 | steady |
| 650 | -14 ± 6 | 60 | 98 | 94 | 2 to 5 | steady |
| 720 | 6 ± 4 | 67 | 71 | 73 | 2 to 2 | steady |
| 800 | 19 ± 5 | 27 | 50 | 48 | 0 to 5 | melts |
| 870 | 33 ± 6 | 6 | 27 | 21 | 3 to 0 | melts |
| 940 | 35 ± 6 | 0 | 6 | 5 | 2 to 0 | melts |

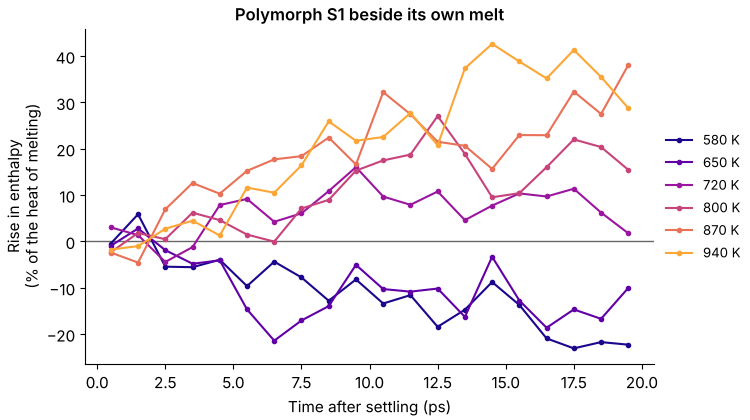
The enthalpy of a box of polymorph S1 and its melt against time, at 6 temperatures, from each run's start and as a share of the heat of melting. A rising line is melting, and a falling one is growth or a relaxing melt. A level line is a slab that neither melts nor grows, or one that has already gone.

Beside its own melt it melted from 800 K, and at 720 K did not clearly melt in 20 ps. It was never seen to grow, so the melting point may be well below 800 K, and below runs in which the slab stood. A complex crystal grows far more slowly than it melts, and a slab this thin can melt a little below the bulk. This is melting to a liquid of the same composition, and a real sample may first split into other compounds, which takes longer than any of these runs.

## Runs at fixed temperatures

Independent runs began from the crystal at rest. Each settled for 5 ps and was measured for 10 ps at zero pressure, and then ran for 10 ps in its mean cell with a weak thermostat, so that the vibrations are undisturbed. The temperatures were chosen from the runs above. The enthalpy is measured from the crystal at rest, and errors are from five blocks, taken 1.5 times since blocks so short are correlated.

| T set (K) | T found (K) | Enthalpy (meV/atom) | V (Å³/atom) | a (Å) | b (Å) | c (Å) | α (°) | β (°) | γ (°) |
| --- | --- | --- | --- | --- | --- | --- | --- | --- | --- |
| 300 | 296 | 77.5 ± 0.9 | 39.772 ± 0.156 | 6.469 ± 0.009 | 6.922 ± 0.025 | 9.732 ± 0.017 | 73.55 ± 0.30 | 78.77 ± 0.17 | 73.58 ± 0.23 |
| 400 | 410 | 109.5 ± 1.7 | 40.486 ± 0.236 | 6.533 ± 0.022 | 6.941 ± 0.025 | 9.752 ± 0.057 | 74.75 ± 0.46 | 79.50 ± 0.25 | 72.79 ± 0.20 |
| 475 | 493 | 132.6 ± 4.0 | 40.384 ± 0.156 | 6.565 ± 0.018 | 6.925 ± 0.029 | 9.778 ± 0.027 | 73.43 ± 0.26 | 77.24 ± 0.40 | 73.58 ± 0.70 |
| 550 | 570 | 157.7 ± 5.0 | 40.616 ± 0.341 | 6.580 ± 0.018 | 6.986 ± 0.065 | 9.724 ± 0.010 | 72.41 ± 0.46 | 77.45 ± 0.19 | 74.64 ± 0.10 |
| 650 | 665 | 190.0 ± 4.4 | 41.358 ± 0.234 | 6.594 ± 0.037 | 7.151 ± 0.031 | 9.840 ± 0.066 | 72.93 ± 0.47 | 77.70 ± 0.38 | 70.08 ± 0.48 |

A run that is still changing shows a drift. These are successive tenths of each measured stretch, as the enthalpy in meV per atom and V in Å³ per atom.

| Tenth | 300 K | 400 K | 475 K | 550 K | 650 K |
| --- | --- | --- | --- | --- | --- |
| 1 | 77.3, 39.847 | 109.9, 40.166 | 125.6, 40.200 | 158.1, 41.045 | 186.8, 41.009 |
| 2 | 78.3, 40.029 | 108.6, 40.080 | 126.9, 39.991 | 166.1, 40.557 | 190.4, 41.028 |
| 3 | 77.5, 39.663 | 109.3, 39.856 | 132.5, 40.155 | 163.3, 40.828 | 197.0, 41.475 |
| 4 | 75.6, 39.520 | 108.3, 40.314 | 128.7, 40.447 | 166.5, 40.754 | 201.2, 41.135 |
| 5 | 82.2, 39.464 | 105.2, 40.607 | 128.2, 40.524 | 162.4, 41.499 | 195.1, 40.883 |
| 6 | 77.6, 39.650 | 108.3, 40.563 | 139.6, 40.597 | 162.2, 41.161 | 185.7, 41.467 |
| 7 | 77.8, 39.633 | 108.5, 40.971 | 140.3, 40.340 | 154.2, 40.173 | 190.8, 41.844 |
| 8 | 76.9, 39.733 | 110.0, 40.899 | 143.6, 40.244 | 149.6, 40.147 | 191.2, 42.011 |
| 9 | 77.6, 39.997 | 111.5, 40.721 | 132.7, 40.650 | 150.5, 40.021 | 189.4, 41.661 |
| 10 | 75.2, 40.091 | 114.9, 40.634 | 129.1, 40.715 | 147.2, 40.079 | 176.9, 41.283 |

Straight lines were put through the runs at 300, 400, 475 and 550 K. They take the two coldest runs, and further ones for as long as the framework stands, no element diffuses and the relaxed frame stays within 3 meV per atom of the coldest's (below). A line's slope is Σ (T − T̄) y / Σ (T − T̄)², where T is the temperature found and Σ (T − T̄)² = 41325 K². With y = ln V, the volume's expansion is 2.886/41325 = 70 ± 30 × 10⁻⁶/K. The same for a, b and c gives 63 ± 11, 27 ± 32 and 2 ± 15 × 10⁻⁶/K. With y the enthalpy in meV, the heat capacity is 12007/41325 = 0.2905 meV/K per atom, or 3.37 ± 0.19 k. The errors are from the blocks' errors, or from the points' scatter about the line where that is larger. These are means over that range with classical nuclei, and a classical harmonic crystal has exactly 3 k.

## Whether it survives

The last frame of each run was relaxed at 0 K, cell and all. A crystal that only vibrated returns to its starting energy, one that gathered defects ends above it, and an end below it is a lower structure or distortion that this box can hold. The framework counts as standing if the order's mean over the atoms is over 0.2 and some element's is over 0.3.

| T (K) | K order | As order | Po order | Mean order | Relaxed energy (meV/atom) | Relaxed V (Å³/atom) | Atoms off their sites |
| --- | --- | --- | --- | --- | --- | --- | --- |
| 300 | 0.89 | 0.96 | 0.92 | 0.92 | 0.0 | 39.022 | 0 |
| 400 | 0.84 | 0.94 | 0.87 | 0.88 | 0.0 | 39.009 | 0 |
| 475 | 0.80 | 0.93 | 0.85 | 0.86 | 0.0 | 39.023 | 0 |
| 550 | 0.73 | 0.91 | 0.78 | 0.80 | 0.0 | 39.008 | 0 |
| 650 | 0.39 | 0.85 | 0.62 | 0.62 | 11.9 | 39.161 | 18 K, 16 Po |

The framework stood for 25 ps at 300, 400, 475, 550 and 650 K. Relaxed at 0 K, the last frame from 300, 400, 475 and 550 K returned to the starting structure. That from 650 K ended 11.9 meV per atom above the starting structure, with 34 atoms more than 0.7 Å from any starting site of their element. Most K atoms were at some time over 1 Å from their first site at 650 K, though no D was resolved. Wide swings, groups that turn or tilt, and a few hops can each do that. No element's own diffusion was resolved while the framework stood.

## Thermal motion

The atoms' paths were followed over the last 20 ps of each run.

The mean squared displacement of K, in Å²:

| Time (ps) | 300 K | 400 K | 475 K | 550 K | 650 K |
| --- | --- | --- | --- | --- | --- |
| 0.05 | 0.045 | 0.063 | 0.077 | 0.086 | 0.106 |
| 0.10 | 0.148 | 0.209 | 0.255 | 0.284 | 0.355 |
| 0.15 | 0.249 | 0.353 | 0.430 | 0.483 | 0.617 |
| 0.20 | 0.308 | 0.442 | 0.541 | 0.617 | 0.818 |
| 0.31 | 0.349 | 0.501 | 0.639 | 0.760 | 1.090 |
| 0.51 | 0.432 | 0.593 | 0.814 | 0.996 | 1.571 |
| 0.82 | 0.421 | 0.557 | 0.852 | 1.083 | 1.907 |
| 1.27 | 0.365 | 0.541 | 0.757 | 1.051 | 2.143 |
| 1.99 | 0.362 | 0.526 | 0.776 | 1.057 | 2.247 |
| 3.01 | 0.371 | 0.487 | 0.696 | 1.053 | 2.502 |
| 3.98 | 0.350 | 0.528 | 0.763 | 1.049 | 2.608 |
| 5.00 | 0.403 | 0.555 | 0.737 | 1.029 | 2.662 |
| 6.02 | 0.381 | 0.501 | 0.721 | 0.928 | 2.634 |
| 6.99 | 0.374 | 0.526 | 0.758 | 0.943 | 2.682 |
| 8.01 | 0.359 | 0.541 | 0.759 | 0.974 | 2.586 |

The mean squared displacement of As, in Å²:

| Time (ps) | 300 K | 400 K | 475 K | 550 K | 650 K |
| --- | --- | --- | --- | --- | --- |
| 0.05 | 0.021 | 0.031 | 0.033 | 0.042 | 0.051 |
| 0.10 | 0.052 | 0.076 | 0.086 | 0.107 | 0.135 |
| 0.15 | 0.070 | 0.101 | 0.118 | 0.144 | 0.195 |
| 0.20 | 0.089 | 0.129 | 0.153 | 0.183 | 0.254 |
| 0.31 | 0.139 | 0.197 | 0.234 | 0.276 | 0.372 |
| 0.51 | 0.147 | 0.195 | 0.250 | 0.302 | 0.424 |
| 0.82 | 0.186 | 0.262 | 0.314 | 0.384 | 0.580 |
| 1.27 | 0.150 | 0.249 | 0.306 | 0.388 | 0.621 |
| 1.99 | 0.141 | 0.222 | 0.282 | 0.396 | 0.667 |
| 3.01 | 0.143 | 0.183 | 0.224 | 0.387 | 0.708 |
| 3.98 | 0.136 | 0.200 | 0.274 | 0.380 | 0.730 |
| 5.00 | 0.152 | 0.234 | 0.273 | 0.387 | 0.605 |
| 6.02 | 0.115 | 0.202 | 0.237 | 0.358 | 0.607 |
| 6.99 | 0.148 | 0.215 | 0.284 | 0.338 | 0.651 |
| 8.01 | 0.134 | 0.185 | 0.256 | 0.337 | 0.694 |

The mean squared displacement of Po, in Å²:

| Time (ps) | 300 K | 400 K | 475 K | 550 K | 650 K |
| --- | --- | --- | --- | --- | --- |
| 0.05 | 0.010 | 0.012 | 0.016 | 0.017 | 0.022 |
| 0.10 | 0.034 | 0.044 | 0.055 | 0.061 | 0.079 |
| 0.15 | 0.066 | 0.086 | 0.109 | 0.120 | 0.155 |
| 0.20 | 0.100 | 0.131 | 0.167 | 0.183 | 0.237 |
| 0.31 | 0.155 | 0.204 | 0.263 | 0.292 | 0.384 |
| 0.51 | 0.191 | 0.256 | 0.339 | 0.392 | 0.543 |
| 0.82 | 0.207 | 0.283 | 0.375 | 0.454 | 0.641 |
| 1.27 | 0.161 | 0.264 | 0.328 | 0.437 | 0.688 |
| 1.99 | 0.158 | 0.249 | 0.319 | 0.439 | 0.760 |
| 3.01 | 0.167 | 0.220 | 0.292 | 0.423 | 0.838 |
| 3.98 | 0.145 | 0.215 | 0.306 | 0.433 | 0.847 |
| 5.00 | 0.176 | 0.271 | 0.318 | 0.404 | 0.726 |
| 6.02 | 0.152 | 0.239 | 0.294 | 0.421 | 0.690 |
| 6.99 | 0.166 | 0.220 | 0.319 | 0.372 | 0.719 |
| 8.01 | 0.153 | 0.215 | 0.311 | 0.378 | 0.810 |

U is the variance of an atom's position along one direction, for the atoms that kept to one site, with their mean position over each picosecond within 1 Å of it, and B = 8π²U is the thermal factor that diffraction would measure. Their errors are from the scatter among copies of one site, and from how far the run was off its temperature, and are doubled, since the copies don't move independently. The counts and the furthest move compare an atom's mean position in the last picosecond with that in the first, so they leave out vibration and fast turning. D is a sixth of the slope of the mean squared displacement, between a tenth and four tenths of the run. It is resolved if it's over three times its error, from resampling the atoms, and ten atoms went beyond 2 Å, or if it's over twice its error and five went beyond 6 Å. The element then diffuses if two went beyond 6 Å, and otherwise D is an upper limit. Short of that, it changes place if any atom went beyond 2 Å, and strays if over a quarter of its atoms didn't keep to one site. Otherwise it vibrates, off its site if half its atoms ended over 0.5 Å from any.

| T (K) | Element | Atoms | Kept one site | Median from a site (Å) | U (Å²) | B (Å²) | Over 2 Å | Over 6 Å | Furthest (Å) | D (cm²/s) | Verdict |
| --- | --- | --- | --- | --- | --- | --- | --- | --- | --- | --- | --- |
| 300 | K | 24 | 24 | 0.13 | 0.0596 ± 0.0037 | 4.71 ± 0.30 | 0 | 0 | 0.5 | not resolved | vibrates |
| 300 | As | 24 | 24 | 0.12 | 0.0227 ± 0.0011 | 1.80 ± 0.08 | 0 | 0 | 0.3 | not resolved | vibrates |
| 300 | Po | 72 | 72 | 0.11 | 0.0265 ± 0.0010 | 2.09 ± 0.08 | 0 | 0 | 0.3 | not resolved | vibrates |
| 400 | K | 24 | 24 | 0.22 | 0.0846 ± 0.0071 | 6.68 ± 0.56 | 0 | 0 | 0.5 | not resolved | vibrates |
| 400 | As | 24 | 24 | 0.16 | 0.0343 ± 0.0021 | 2.71 ± 0.16 | 0 | 0 | 0.3 | not resolved | vibrates |
| 400 | Po | 72 | 72 | 0.18 | 0.0391 ± 0.0022 | 3.09 ± 0.17 | 0 | 0 | 0.4 | not resolved | vibrates |
| 475 | K | 24 | 24 | 0.25 | 0.1204 ± 0.0110 | 9.51 ± 0.87 | 0 | 0 | 0.8 | not resolved | vibrates |
| 475 | As | 24 | 24 | 0.15 | 0.0430 ± 0.0042 | 3.40 ± 0.33 | 0 | 0 | 0.4 | not resolved | vibrates |
| 475 | Po | 72 | 72 | 0.17 | 0.0506 ± 0.0041 | 3.99 ± 0.32 | 0 | 0 | 0.7 | not resolved | vibrates |
| 550 | K | 24 | 16 | 0.22 | 0.1590 ± 0.0160 | 12.56 ± 1.26 | 0 | 0 | 1.2 | not resolved | strays |
| 550 | As | 24 | 24 | 0.14 | 0.0599 ± 0.0060 | 4.73 ± 0.47 | 0 | 0 | 0.8 | not resolved | vibrates |
| 550 | Po | 72 | 71 | 0.17 | 0.0677 ± 0.0057 | 5.34 ± 0.45 | 0 | 0 | 0.7 | not resolved | vibrates |
| 650 | K | 24 | 0 | 1.48 | none | none | 10 | 0 | 3.1 | not resolved | changes place |
| 650 | As | 24 | 23 | 0.57 | 0.1079 ± 0.0069 | 8.52 ± 0.55 | 0 | 0 | 1.4 | not resolved | vibrates off its site |
| 650 | Po | 72 | 51 | 0.61 | 0.1210 ± 0.0068 | 9.55 ± 0.54 | 0 | 0 | 1.2 | not resolved | strays |

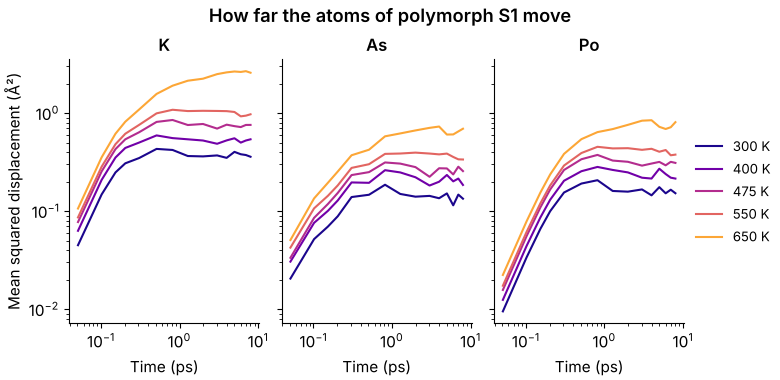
Each element's mean squared displacement against time in polymorph S1, with no defects put in. A level line is bounded motion, such as vibration or a group's turning, and one that keeps rising is hopping, diffusion or the sliding of layers or chains.

## Radial distributions

g(r) is the density of one element's atoms at a distance r from another's, over their mean density. It was gathered in the mean cell in steps of 0.05 Å, and is printed in steps of 0.1 Å from the first that isn't empty.

At 300 K:

| r (Å) | K–K | K–As | K–Po | As–As | As–Po | Po–Po |
| --- | --- | --- | --- | --- | --- | --- |
| 2.35 | 0 | 0 | 0 | 4.91 | 0 | 0 |
| 2.45 | 0 | 0 | 0 | 14.61 | 0 | 0 |
| 2.55 | 0 | 0 | 0 | 6.30 | 0.35 | 0 |
| 2.65 | 0 | 0 | 0 | 0.38 | 3.27 | 0 |
| 2.75 | 0 | 0 | 0 | 0 | 6.51 | 0 |
| 2.85 | 0 | 0 | 0 | 0 | 2.86 | 0 |
| 2.95 | 0 | 0 | 0 | 0 | 0.73 | 0.10 |
| 3.05 | 0 | 0 | 0 | 0 | 0.15 | 0.87 |
| 3.15 | 0 | 0 | 0.02 | 0 | 0.01 | 2.39 |
| 3.25 | 0 | 0 | 0.14 | 0 | 0.04 | 3.56 |
| 3.35 | 0 | 0.37 | 0.76 | 0 | 0.15 | 3.15 |
| 3.45 | 0 | 0.62 | 2.61 | 0 | 0.45 | 1.98 |
| 3.55 | 0 | 1.17 | 3.87 | 0.04 | 0.97 | 1.25 |
| 3.65 | 0 | 1.82 | 4.93 | 0.24 | 1.73 | 0.64 |
| 3.75 | 0 | 1.97 | 4.25 | 0.34 | 2.23 | 0.25 |
| 3.85 | 0 | 1.80 | 3.24 | 1.24 | 2.40 | 0.16 |
| 3.95 | 0 | 1.49 | 2.40 | 1.55 | 1.87 | 0.13 |
| 4.05 | 0 | 1.05 | 1.73 | 1.29 | 1.32 | 0.26 |
| 4.15 | 0.03 | 0.86 | 1.47 | 1.74 | 1.20 | 0.61 |
| 4.25 | 0.09 | 0.77 | 1.14 | 1.41 | 1.44 | 0.94 |
| 4.35 | 0.11 | 0.91 | 0.93 | 0.59 | 1.79 | 1.34 |
| 4.45 | 0.21 | 1.22 | 0.68 | 0.72 | 1.98 | 1.51 |
| 4.55 | 0.26 | 1.54 | 0.67 | 0.20 | 2.02 | 1.27 |
| 4.65 | 0.39 | 1.88 | 0.78 | 0.05 | 1.78 | 1.06 |
| 4.75 | 0.30 | 2.07 | 0.86 | 0 | 1.28 | 0.70 |
| 4.85 | 0.58 | 2.84 | 0.91 | 0 | 0.81 | 0.62 |
| 4.95 | 0.65 | 2.93 | 0.86 | 0 | 0.36 | 0.49 |
| 5.05 | 0.74 | 2.41 | 0.97 | 0 | 0.31 | 0.43 |
| 5.15 | 0.81 | 1.87 | 0.81 | 0 | 0.18 | 0.55 |
| 5.25 | 1.36 | 1.45 | 0.65 | 0 | 0.30 | 0.48 |
| 5.35 | 1.32 | 1.02 | 0.60 | 0 | 0.37 | 0.60 |
| 5.45 | 1.37 | 1.23 | 0.48 | 0 | 0.30 | 0.69 |
| 5.55 | 1.29 | 1.18 | 0.63 | 0 | 0.23 | 0.77 |
| 5.65 | 1.22 | 1.31 | 0.71 | 0 | 0.17 | 0.81 |
| 5.75 | 1.21 | 1.12 | 0.72 | 0 | 0.09 | 0.86 |
| 5.85 | 1.05 | 1.13 | 0.84 | 0 | 0.03 | 0.95 |
| 5.95 | 1.13 | 0.94 | 0.81 | 0.07 | 0.03 | 0.99 |

At 400 K:

| r (Å) | K–K | K–As | K–Po | As–As | As–Po | Po–Po |
| --- | --- | --- | --- | --- | --- | --- |
| 2.25 | 0 | 0 | 0 | 0.52 | 0 | 0 |
| 2.35 | 0 | 0 | 0 | 5.85 | 0 | 0 |
| 2.45 | 0 | 0 | 0 | 13.00 | 0 | 0 |
| 2.55 | 0 | 0 | 0 | 5.99 | 0.41 | 0 |
| 2.65 | 0 | 0 | 0 | 1.16 | 2.94 | 0 |
| 2.75 | 0 | 0 | 0 | 0.07 | 6.05 | 0 |
| 2.85 | 0 | 0 | 0 | 0.07 | 3.33 | 0.01 |
| 2.95 | 0 | 0 | 0 | 0 | 1.08 | 0.22 |
| 3.05 | 0 | 0 | 0 | 0 | 0.20 | 1.16 |
| 3.15 | 0 | 0.05 | 0.03 | 0 | 0.03 | 2.27 |
| 3.25 | 0 | 0.10 | 0.35 | 0.05 | 0.06 | 3.02 |
| 3.35 | 0 | 0.43 | 1.19 | 0 | 0.17 | 2.83 |
| 3.45 | 0 | 0.63 | 2.18 | 0 | 0.38 | 2.26 |
| 3.55 | 0 | 1.24 | 3.42 | 0.09 | 0.85 | 1.26 |
| 3.65 | 0 | 1.78 | 4.08 | 0.12 | 1.68 | 0.84 |
| 3.75 | 0.04 | 1.62 | 4.07 | 0.19 | 2.09 | 0.35 |
| 3.85 | 0 | 1.69 | 3.58 | 0.58 | 2.20 | 0.19 |
| 3.95 | 0.03 | 1.65 | 2.33 | 0.96 | 1.93 | 0.20 |
| 4.05 | 0.03 | 1.07 | 2.04 | 1.44 | 1.77 | 0.31 |
| 4.15 | 0.03 | 1.17 | 1.56 | 1.37 | 1.40 | 0.59 |
| 4.25 | 0.18 | 0.89 | 1.30 | 1.67 | 1.47 | 1.05 |
| 4.35 | 0.11 | 1.08 | 0.99 | 1.14 | 1.75 | 1.32 |
| 4.45 | 0.14 | 1.22 | 0.85 | 0.76 | 1.86 | 1.43 |
| 4.55 | 0.23 | 1.47 | 0.86 | 0.49 | 1.78 | 1.19 |
| 4.65 | 0.37 | 1.70 | 0.64 | 0.17 | 1.70 | 0.99 |
| 4.75 | 0.48 | 2.13 | 0.79 | 0.12 | 1.28 | 0.75 |
| 4.85 | 0.55 | 2.39 | 0.80 | 0.02 | 0.86 | 0.71 |
| 4.95 | 0.57 | 2.24 | 0.75 | 0.02 | 0.55 | 0.44 |
| 5.05 | 1.01 | 2.25 | 0.83 | 0 | 0.38 | 0.48 |
| 5.15 | 1.01 | 2.10 | 0.92 | 0 | 0.27 | 0.49 |
| 5.25 | 1.23 | 1.64 | 0.82 | 0 | 0.21 | 0.44 |
| 5.35 | 1.16 | 1.19 | 0.70 | 0 | 0.21 | 0.58 |
| 5.45 | 1.37 | 1.46 | 0.69 | 0 | 0.27 | 0.57 |
| 5.55 | 0.93 | 1.35 | 0.79 | 0 | 0.28 | 0.66 |
| 5.65 | 1.11 | 1.03 | 0.70 | 0 | 0.29 | 0.68 |
| 5.75 | 1.09 | 1.28 | 0.76 | 0.03 | 0.15 | 0.73 |
| 5.85 | 1.07 | 1.18 | 0.83 | 0.03 | 0.10 | 0.85 |
| 5.95 | 1.03 | 0.96 | 0.88 | 0.03 | 0.10 | 0.99 |

At 475 K:

| r (Å) | K–K | K–As | K–Po | As–As | As–Po | Po–Po |
| --- | --- | --- | --- | --- | --- | --- |
| 2.35 | 0 | 0 | 0 | 6.33 | 0 | 0 |
| 2.45 | 0 | 0 | 0 | 11.86 | 0.01 | 0 |
| 2.55 | 0 | 0 | 0 | 6.95 | 0.45 | 0 |
| 2.65 | 0 | 0 | 0 | 1.23 | 3.66 | 0 |
| 2.75 | 0 | 0 | 0 | 0.07 | 5.39 | 0.01 |
| 2.85 | 0 | 0 | 0 | 0 | 3.07 | 0.03 |
| 2.95 | 0 | 0 | 0 | 0 | 1.03 | 0.39 |
| 3.05 | 0 | 0.03 | 0 | 0 | 0.27 | 1.42 |
| 3.15 | 0 | 0.03 | 0.12 | 0 | 0.17 | 2.01 |
| 3.25 | 0 | 0.20 | 0.33 | 0 | 0.19 | 2.85 |
| 3.35 | 0 | 0.48 | 1.55 | 0 | 0.27 | 2.57 |
| 3.45 | 0 | 0.81 | 2.49 | 0.09 | 0.64 | 2.08 |
| 3.55 | 0 | 1.17 | 3.46 | 0.09 | 1.17 | 1.35 |
| 3.65 | 0 | 1.45 | 3.93 | 0.16 | 1.47 | 0.82 |
| 3.75 | 0 | 1.50 | 3.60 | 0.42 | 2.04 | 0.54 |
| 3.85 | 0 | 1.43 | 2.87 | 0.65 | 2.04 | 0.36 |
| 3.95 | 0.03 | 1.25 | 2.61 | 0.86 | 1.79 | 0.29 |
| 4.05 | 0.10 | 1.42 | 2.11 | 1.44 | 1.42 | 0.31 |
| 4.15 | 0.16 | 1.24 | 1.52 | 1.55 | 1.26 | 0.66 |
| 4.25 | 0.24 | 1.11 | 1.30 | 1.01 | 1.35 | 0.90 |
| 4.35 | 0.25 | 1.03 | 1.17 | 1.19 | 1.57 | 1.20 |
| 4.45 | 0.22 | 1.21 | 0.92 | 0.68 | 1.96 | 1.26 |
| 4.55 | 0.28 | 1.38 | 0.82 | 0.49 | 1.81 | 1.23 |
| 4.65 | 0.50 | 1.86 | 0.76 | 0.30 | 1.64 | 0.98 |
| 4.75 | 0.83 | 2.03 | 0.91 | 0.17 | 1.30 | 0.88 |
| 4.85 | 0.55 | 2.41 | 0.90 | 0.07 | 0.97 | 0.81 |
| 4.95 | 0.87 | 2.38 | 0.76 | 0.04 | 0.80 | 0.54 |
| 5.05 | 0.75 | 2.04 | 0.84 | 0 | 0.41 | 0.50 |
| 5.15 | 0.73 | 1.86 | 0.71 | 0 | 0.34 | 0.49 |
| 5.25 | 1.23 | 2.04 | 0.68 | 0 | 0.36 | 0.58 |
| 5.35 | 1.11 | 1.47 | 0.68 | 0 | 0.31 | 0.55 |
| 5.45 | 1.03 | 1.31 | 0.72 | 0 | 0.24 | 0.65 |
| 5.55 | 1.15 | 1.12 | 0.64 | 0 | 0.21 | 0.72 |
| 5.65 | 0.81 | 1.18 | 0.70 | 0 | 0.16 | 0.76 |
| 5.75 | 0.94 | 1.17 | 0.74 | 0.03 | 0.12 | 0.84 |
| 5.85 | 1.03 | 1.06 | 0.89 | 0.05 | 0.09 | 0.82 |
| 5.95 | 1.04 | 1.09 | 0.84 | 0.03 | 0.10 | 0.97 |

At 550 K:

| r (Å) | K–K | K–As | K–Po | As–As | As–Po | Po–Po |
| --- | --- | --- | --- | --- | --- | --- |
| 2.25 | 0 | 0 | 0 | 0.62 | 0 | 0 |
| 2.35 | 0 | 0 | 0 | 6.60 | 0 | 0 |
| 2.45 | 0 | 0 | 0 | 9.80 | 0.01 | 0 |
| 2.55 | 0 | 0 | 0 | 7.15 | 0.73 | 0 |
| 2.65 | 0 | 0 | 0 | 1.93 | 3.45 | 0 |
| 2.75 | 0 | 0 | 0 | 0.43 | 4.58 | 0.01 |
| 2.85 | 0 | 0 | 0 | 0 | 3.07 | 0.08 |
| 2.95 | 0 | 0.03 | 0 | 0 | 1.29 | 0.47 |
| 3.05 | 0 | 0.03 | 0.02 | 0 | 0.72 | 1.42 |
| 3.15 | 0 | 0.08 | 0.10 | 0.05 | 0.32 | 2.22 |
| 3.25 | 0 | 0.15 | 0.42 | 0 | 0.33 | 2.43 |
| 3.35 | 0 | 0.43 | 1.38 | 0 | 0.63 | 2.28 |
| 3.45 | 0 | 0.84 | 2.53 | 0.27 | 0.86 | 1.84 |
| 3.55 | 0 | 1.30 | 3.60 | 0.13 | 1.02 | 1.46 |
| 3.65 | 0.04 | 1.44 | 3.53 | 0.36 | 1.24 | 0.90 |
| 3.75 | 0.08 | 1.36 | 3.48 | 0.50 | 1.52 | 0.60 |
| 3.85 | 0.04 | 1.31 | 3.14 | 0.62 | 1.91 | 0.46 |
| 3.95 | 0.07 | 1.42 | 2.49 | 0.96 | 1.85 | 0.38 |
| 4.05 | 0.06 | 0.97 | 2.07 | 1.05 | 1.57 | 0.54 |
| 4.15 | 0.25 | 0.96 | 1.71 | 0.90 | 1.34 | 0.65 |
| 4.25 | 0.27 | 1.18 | 1.33 | 1.19 | 1.62 | 0.89 |
| 4.35 | 0.43 | 1.05 | 1.06 | 0.80 | 1.49 | 1.16 |
| 4.45 | 0.24 | 1.22 | 1.03 | 1.01 | 1.57 | 1.26 |
| 4.55 | 0.39 | 1.31 | 0.78 | 0.52 | 1.69 | 1.10 |
| 4.65 | 0.72 | 1.67 | 0.89 | 0.40 | 1.42 | 1.07 |
| 4.75 | 0.67 | 1.92 | 0.78 | 0.26 | 1.29 | 0.92 |
| 4.85 | 0.71 | 2.00 | 0.75 | 0.05 | 1.13 | 0.82 |
| 4.95 | 0.97 | 2.26 | 0.82 | 0.13 | 0.88 | 0.67 |
| 5.05 | 0.65 | 2.20 | 0.70 | 0 | 0.62 | 0.55 |
| 5.15 | 1.14 | 2.05 | 0.81 | 0.04 | 0.37 | 0.53 |
| 5.25 | 0.99 | 1.98 | 0.78 | 0 | 0.34 | 0.54 |
| 5.35 | 1.01 | 1.55 | 0.65 | 0 | 0.28 | 0.60 |
| 5.45 | 0.96 | 1.36 | 0.70 | 0 | 0.25 | 0.61 |
| 5.55 | 0.96 | 1.40 | 0.70 | 0 | 0.20 | 0.66 |
| 5.65 | 0.90 | 1.20 | 0.79 | 0 | 0.18 | 0.75 |
| 5.75 | 1.08 | 1.08 | 0.91 | 0.05 | 0.17 | 0.82 |
| 5.85 | 0.87 | 1.02 | 0.92 | 0.06 | 0.11 | 0.92 |
| 5.95 | 0.96 | 0.87 | 0.90 | 0.14 | 0.14 | 1.00 |

At 650 K:

| r (Å) | K–K | K–As | K–Po | As–As | As–Po | Po–Po |
| --- | --- | --- | --- | --- | --- | --- |
| 2.25 | 0 | 0 | 0 | 0.64 | 0 | 0 |
| 2.35 | 0 | 0 | 0 | 7.81 | 0 | 0 |
| 2.45 | 0 | 0 | 0 | 9.03 | 0.03 | 0 |
| 2.55 | 0 | 0 | 0 | 6.44 | 0.75 | 0 |
| 2.65 | 0 | 0 | 0 | 2.46 | 3.12 | 0 |
| 2.75 | 0 | 0 | 0 | 0.66 | 4.67 | 0.02 |
| 2.85 | 0 | 0 | 0 | 0 | 2.87 | 0.16 |
| 2.95 | 0 | 0.03 | 0.02 | 0 | 1.46 | 0.80 |
| 3.05 | 0 | 0.12 | 0.04 | 0 | 0.96 | 1.60 |
| 3.15 | 0 | 0.25 | 0.28 | 0.06 | 0.43 | 2.11 |
| 3.25 | 0 | 0.80 | 0.77 | 0 | 0.48 | 2.10 |
| 3.35 | 0 | 0.86 | 1.56 | 0.15 | 0.49 | 2.14 |
| 3.45 | 0 | 1.10 | 2.36 | 0.05 | 0.81 | 1.69 |
| 3.55 | 0 | 1.09 | 2.79 | 0.35 | 1.10 | 1.40 |
| 3.65 | 0.12 | 1.42 | 3.09 | 0.37 | 1.32 | 0.99 |
| 3.75 | 0.20 | 1.29 | 2.99 | 0.74 | 1.51 | 0.82 |
| 3.85 | 0.19 | 1.18 | 2.65 | 0.89 | 1.57 | 0.57 |
| 3.95 | 0.28 | 1.18 | 2.16 | 0.77 | 1.72 | 0.64 |
| 4.05 | 0.40 | 1.20 | 1.96 | 0.67 | 1.67 | 0.62 |
| 4.15 | 0.60 | 1.04 | 1.80 | 1.08 | 1.61 | 0.71 |
| 4.25 | 0.79 | 1.21 | 1.59 | 0.61 | 1.67 | 0.92 |
| 4.35 | 0.58 | 1.20 | 1.22 | 1.01 | 1.55 | 1.10 |
| 4.45 | 0.69 | 1.39 | 1.06 | 0.69 | 1.40 | 1.03 |
| 4.55 | 0.63 | 1.31 | 1.14 | 0.55 | 1.43 | 1.00 |
| 4.65 | 0.76 | 1.58 | 0.98 | 0.48 | 1.21 | 0.97 |
| 4.75 | 0.95 | 1.66 | 1.03 | 0.22 | 1.20 | 0.91 |
| 4.85 | 0.77 | 1.66 | 0.87 | 0.47 | 1.05 | 0.90 |
| 4.95 | 0.76 | 1.78 | 1.00 | 0.07 | 0.75 | 0.74 |
| 5.05 | 0.73 | 1.94 | 0.90 | 0.02 | 0.71 | 0.63 |
| 5.15 | 0.83 | 1.73 | 0.92 | 0.06 | 0.56 | 0.55 |
| 5.25 | 0.76 | 1.65 | 0.84 | 0.04 | 0.38 | 0.52 |
| 5.35 | 0.60 | 1.72 | 0.88 | 0.02 | 0.42 | 0.57 |
| 5.45 | 0.91 | 1.52 | 0.93 | 0 | 0.35 | 0.63 |
| 5.55 | 0.87 | 1.42 | 0.91 | 0 | 0.34 | 0.62 |
| 5.65 | 0.74 | 1.33 | 0.93 | 0.03 | 0.27 | 0.62 |
| 5.75 | 0.73 | 1.29 | 0.92 | 0.10 | 0.27 | 0.76 |
| 5.85 | 0.71 | 0.99 | 0.87 | 0.08 | 0.24 | 0.82 |
| 5.95 | 0.84 | 1.11 | 1.04 | 0.28 | 0.27 | 0.83 |

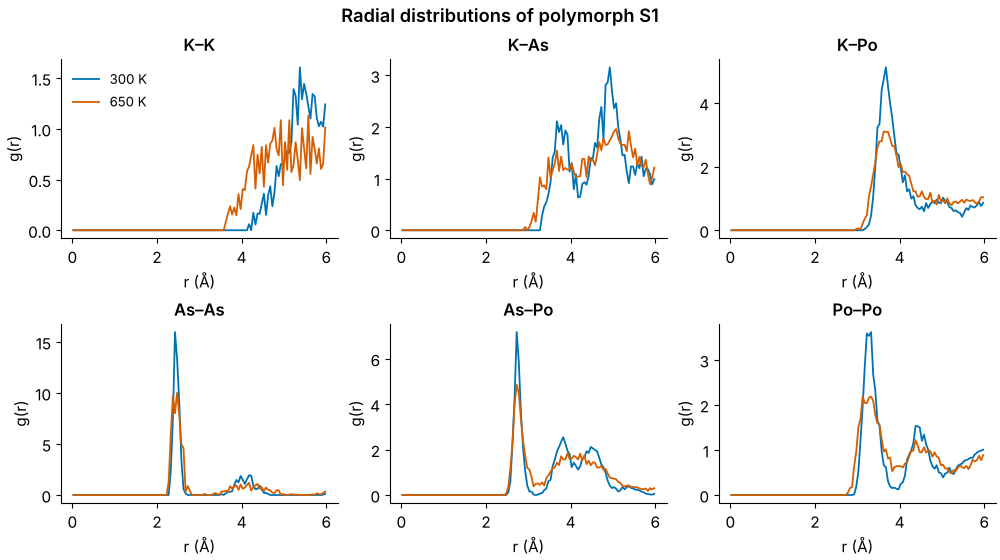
The radial distribution of each pair of elements in polymorph S1, at 300 and 650 K.

The number of neighbours is the integral of 4πr²ρ g(r) out to the minimum after the first peak, on the finer steps. A peak under 0.8 doesn't count, and a pair is left out unless g(r), smoothed, then falls to under 1 and under 0.6 of the peak within the range gathered.

| T (K) | Pair | Peak (Å) | Height | Minimum (Å) | Of the second round the first | Of the first round the second |
| --- | --- | --- | --- | --- | --- | --- |
| 300 | K–As | 3.68 | 2.1 | 4.25 | 1.05 | 1.05 |
| 400 | K–As | 3.83 | 1.9 | 4.25 | 1.06 | 1.06 |
| 300 | K–Po | 3.68 | 5.1 | 5.50 | 11.27 | 3.76 |
| 400 | K–Po | 3.73 | 4.5 | 5.45 | 11.01 | 3.67 |
| 475 | K–Po | 3.68 | 4.0 | 5.60 | 11.57 | 3.86 |
| 550 | K–Po | 3.73 | 3.7 | 5.40 | 10.70 | 3.57 |
| 650 | K–Po | 3.62 | 3.1 | 5.25 | 10.12 | 3.37 |
| 300 | As–As | 2.43 | 16.0 | 2.85 | 1.00 | 1.00 |
| 400 | As–As | 2.43 | 14.4 | 3.00 | 1.00 | 1.00 |
| 475 | As–As | 2.48 | 12.2 | 2.90 | 1.00 | 1.00 |
| 550 | As–As | 2.43 | 10.6 | 2.95 | 1.00 | 1.00 |
| 650 | As–As | 2.48 | 10.0 | 2.95 | 1.00 | 1.00 |
| 300 | As–Po | 2.73 | 7.2 | 3.25 | 2.00 | 0.67 |
| 400 | As–Po | 2.73 | 6.2 | 3.20 | 2.00 | 0.67 |
| 475 | As–Po | 2.73 | 5.7 | 3.20 | 2.01 | 0.67 |
| 550 | As–Po | 2.78 | 4.6 | 3.25 | 2.06 | 0.69 |
| 650 | As–Po | 2.73 | 4.9 | 3.25 | 2.08 | 0.69 |
| 300 | Po–Po | 3.33 | 3.6 | 3.90 | 3.02 | 3.02 |
| 400 | Po–Po | 3.28 | 3.1 | 3.95 | 3.02 | 3.02 |
| 475 | Po–Po | 3.23 | 3.0 | 4.00 | 3.09 | 3.09 |
| 550 | Po–Po | 3.33 | 2.5 | 3.95 | 3.01 | 3.01 |
| 650 | Po–Po | 3.33 | 2.2 | 3.95 | 3.03 | 3.03 |

## Vibrational spectra

Each element's spectrum is the power of the Fourier transform of its velocities, in overlapping windows of 4 ps, with the frequencies corrected for the time step. For comparison the 360 harmonic modes of the same box were found at 0 K by finite displacements, up to 6.8 THz, and none is imaginary beyond 0.3i THz. The difference between the two is from expansion and anharmonic motion.

The spectrum of K in 1/THz, smoothed by a Gaussian of σ = 0.15 THz, up to 7.6 THz and without the empty rows:

| THz | Harmonic | 300 K | 400 K | 475 K | 550 K | 650 K |
| --- | --- | --- | --- | --- | --- | --- |
| 0.12 | 0.007 | 0.008 | 0.011 | 0.016 | 0.028 | 0.055 |
| 0.38 | 0.024 | 0.044 | 0.044 | 0.064 | 0.082 | 0.116 |
| 0.62 | 0.067 | 0.118 | 0.102 | 0.143 | 0.156 | 0.189 |
| 0.88 | 0.111 | 0.185 | 0.163 | 0.190 | 0.216 | 0.236 |
| 1.12 | 0.128 | 0.212 | 0.204 | 0.212 | 0.238 | 0.248 |
| 1.38 | 0.167 | 0.220 | 0.225 | 0.231 | 0.249 | 0.242 |
| 1.62 | 0.178 | 0.235 | 0.254 | 0.247 | 0.253 | 0.222 |
| 1.88 | 0.234 | 0.263 | 0.281 | 0.260 | 0.253 | 0.218 |
| 2.12 | 0.364 | 0.273 | 0.285 | 0.246 | 0.267 | 0.242 |
| 2.38 | 0.358 | 0.242 | 0.307 | 0.275 | 0.276 | 0.270 |
| 2.62 | 0.126 | 0.285 | 0.359 | 0.365 | 0.298 | 0.301 |
| 2.88 | 0.544 | 0.371 | 0.368 | 0.370 | 0.319 | 0.326 |
| 3.12 | 0.462 | 0.384 | 0.376 | 0.333 | 0.324 | 0.326 |
| 3.38 | 0.478 | 0.419 | 0.379 | 0.329 | 0.305 | 0.281 |
| 3.62 | 0.658 | 0.352 | 0.267 | 0.262 | 0.236 | 0.204 |
| 3.88 | 0.065 | 0.169 | 0.133 | 0.155 | 0.158 | 0.142 |
| 4.12 | 0.003 | 0.072 | 0.071 | 0.088 | 0.102 | 0.098 |
| 4.38 | 0.008 | 0.044 | 0.048 | 0.059 | 0.065 | 0.066 |
| 4.62 | 0.003 | 0.029 | 0.035 | 0.042 | 0.047 | 0.050 |
| 4.88 | 0.001 | 0.021 | 0.024 | 0.031 | 0.034 | 0.038 |
| 5.12 | 0.004 | 0.016 | 0.017 | 0.022 | 0.025 | 0.027 |
| 5.38 | 0.002 | 0.010 | 0.011 | 0.015 | 0.017 | 0.019 |
| 5.62 | 0.000 | 0.006 | 0.007 | 0.009 | 0.011 | 0.015 |
| 5.88 | 0.000 | 0.004 | 0.005 | 0.006 | 0.008 | 0.011 |
| 6.12 | 0.000 | 0.003 | 0.004 | 0.005 | 0.006 | 0.008 |
| 6.38 | 0.000 | 0.002 | 0.003 | 0.004 | 0.004 | 0.006 |
| 6.62 | 0.000 | 0.002 | 0.002 | 0.003 | 0.003 | 0.004 |
| 6.88 | 0.000 | 0.001 | 0.002 | 0.002 | 0.002 | 0.003 |
| 7.12 | 0.000 | 0.001 | 0.001 | 0.002 | 0.002 | 0.002 |
| 7.38 | 0.000 | 0.001 | 0.001 | 0.001 | 0.001 | 0.002 |
| 7.62 | 0.000 | 0.000 | 0.001 | 0.001 | 0.001 | 0.001 |

The spectrum of As in 1/THz, smoothed by a Gaussian of σ = 0.15 THz, up to 7.6 THz and without the empty rows:

| THz | Harmonic | 300 K | 400 K | 475 K | 550 K | 650 K |
| --- | --- | --- | --- | --- | --- | --- |
| 0.12 | 0.013 | 0.009 | 0.014 | 0.017 | 0.018 | 0.024 |
| 0.38 | 0.033 | 0.043 | 0.044 | 0.048 | 0.044 | 0.058 |
| 0.62 | 0.067 | 0.088 | 0.071 | 0.086 | 0.071 | 0.090 |
| 0.88 | 0.093 | 0.099 | 0.080 | 0.110 | 0.087 | 0.106 |
| 1.12 | 0.096 | 0.103 | 0.093 | 0.137 | 0.109 | 0.125 |
| 1.38 | 0.150 | 0.144 | 0.154 | 0.176 | 0.165 | 0.180 |
| 1.62 | 0.255 | 0.218 | 0.260 | 0.221 | 0.230 | 0.271 |
| 1.88 | 0.275 | 0.229 | 0.260 | 0.206 | 0.207 | 0.268 |
| 2.12 | 0.181 | 0.140 | 0.139 | 0.119 | 0.116 | 0.153 |
| 2.38 | 0.060 | 0.055 | 0.052 | 0.052 | 0.051 | 0.072 |
| 2.62 | 0.009 | 0.020 | 0.022 | 0.027 | 0.028 | 0.057 |
| 2.88 | 0.006 | 0.013 | 0.016 | 0.023 | 0.028 | 0.071 |
| 3.12 | 0.006 | 0.013 | 0.017 | 0.025 | 0.044 | 0.094 |
| 3.38 | 0.009 | 0.019 | 0.024 | 0.041 | 0.072 | 0.120 |
| 3.62 | 0.011 | 0.045 | 0.042 | 0.087 | 0.110 | 0.141 |
| 3.88 | 0.005 | 0.148 | 0.108 | 0.189 | 0.163 | 0.158 |
| 4.12 | 0.146 | 0.337 | 0.265 | 0.300 | 0.218 | 0.177 |
| 4.38 | 0.550 | 0.382 | 0.339 | 0.264 | 0.211 | 0.183 |
| 4.62 | 0.292 | 0.257 | 0.295 | 0.197 | 0.182 | 0.219 |
| 4.88 | 0.122 | 0.306 | 0.340 | 0.300 | 0.298 | 0.272 |
| 5.12 | 0.629 | 0.369 | 0.298 | 0.319 | 0.367 | 0.230 |
| 5.38 | 0.309 | 0.192 | 0.121 | 0.151 | 0.209 | 0.122 |
| 5.62 | 0.012 | 0.042 | 0.033 | 0.043 | 0.070 | 0.060 |
| 5.88 | 0.000 | 0.018 | 0.022 | 0.031 | 0.047 | 0.054 |
| 6.12 | 0.000 | 0.019 | 0.042 | 0.043 | 0.073 | 0.088 |
| 6.38 | 0.021 | 0.058 | 0.146 | 0.129 | 0.183 | 0.169 |
| 6.62 | 0.308 | 0.218 | 0.302 | 0.279 | 0.267 | 0.191 |
| 6.88 | 0.310 | 0.258 | 0.254 | 0.235 | 0.182 | 0.113 |
| 7.12 | 0.021 | 0.103 | 0.079 | 0.071 | 0.061 | 0.043 |
| 7.38 | 0.000 | 0.014 | 0.011 | 0.013 | 0.017 | 0.016 |
| 7.62 | 0.000 | 0.003 | 0.004 | 0.006 | 0.008 | 0.009 |

The spectrum of Po in 1/THz, smoothed by a Gaussian of σ = 0.15 THz, up to 7.6 THz and without the empty rows:

| THz | Harmonic | 300 K | 400 K | 475 K | 550 K | 650 K |
| --- | --- | --- | --- | --- | --- | --- |
| 0.12 | 0.038 | 0.030 | 0.051 | 0.055 | 0.075 | 0.082 |
| 0.38 | 0.119 | 0.151 | 0.177 | 0.182 | 0.218 | 0.206 |
| 0.62 | 0.282 | 0.352 | 0.341 | 0.358 | 0.390 | 0.373 |
| 0.88 | 0.441 | 0.458 | 0.440 | 0.444 | 0.467 | 0.494 |
| 1.12 | 0.435 | 0.453 | 0.470 | 0.469 | 0.476 | 0.515 |
| 1.38 | 0.527 | 0.484 | 0.493 | 0.513 | 0.487 | 0.475 |
| 1.62 | 0.547 | 0.531 | 0.511 | 0.518 | 0.477 | 0.426 |
| 1.88 | 0.574 | 0.494 | 0.464 | 0.461 | 0.406 | 0.372 |
| 2.12 | 0.441 | 0.366 | 0.346 | 0.333 | 0.286 | 0.289 |
| 2.38 | 0.209 | 0.202 | 0.208 | 0.185 | 0.176 | 0.192 |
| 2.62 | 0.046 | 0.092 | 0.110 | 0.102 | 0.106 | 0.124 |
| 2.88 | 0.039 | 0.054 | 0.062 | 0.065 | 0.068 | 0.089 |
| 3.12 | 0.039 | 0.037 | 0.040 | 0.043 | 0.047 | 0.063 |
| 3.38 | 0.018 | 0.028 | 0.030 | 0.032 | 0.037 | 0.046 |
| 3.62 | 0.023 | 0.024 | 0.022 | 0.027 | 0.031 | 0.035 |
| 3.88 | 0.003 | 0.027 | 0.022 | 0.028 | 0.029 | 0.028 |
| 4.12 | 0.017 | 0.041 | 0.034 | 0.033 | 0.030 | 0.026 |
| 4.38 | 0.057 | 0.042 | 0.039 | 0.026 | 0.026 | 0.024 |
| 4.62 | 0.027 | 0.027 | 0.033 | 0.020 | 0.023 | 0.025 |
| 4.88 | 0.010 | 0.030 | 0.036 | 0.029 | 0.035 | 0.028 |
| 5.12 | 0.054 | 0.036 | 0.030 | 0.030 | 0.041 | 0.023 |
| 5.38 | 0.028 | 0.019 | 0.013 | 0.014 | 0.023 | 0.013 |
| 5.62 | 0.001 | 0.004 | 0.004 | 0.004 | 0.007 | 0.006 |
| 5.88 | 0.000 | 0.002 | 0.002 | 0.002 | 0.003 | 0.003 |
| 6.12 | 0.000 | 0.001 | 0.001 | 0.002 | 0.002 | 0.002 |
| 6.38 | 0.000 | 0.001 | 0.001 | 0.001 | 0.002 | 0.002 |
| 6.62 | 0.001 | 0.001 | 0.001 | 0.001 | 0.002 | 0.002 |
| 6.88 | 0.001 | 0.001 | 0.001 | 0.001 | 0.001 | 0.001 |
| 7.12 | 0.000 | 0.001 | 0.001 | 0.001 | 0.001 | 0.001 |
| 7.38 | 0.000 | 0.000 | 0.000 | 0.000 | 0.001 | 0.001 |
| 7.62 | 0.000 | 0.000 | 0.000 | 0.000 | 0.000 | 0.001 |

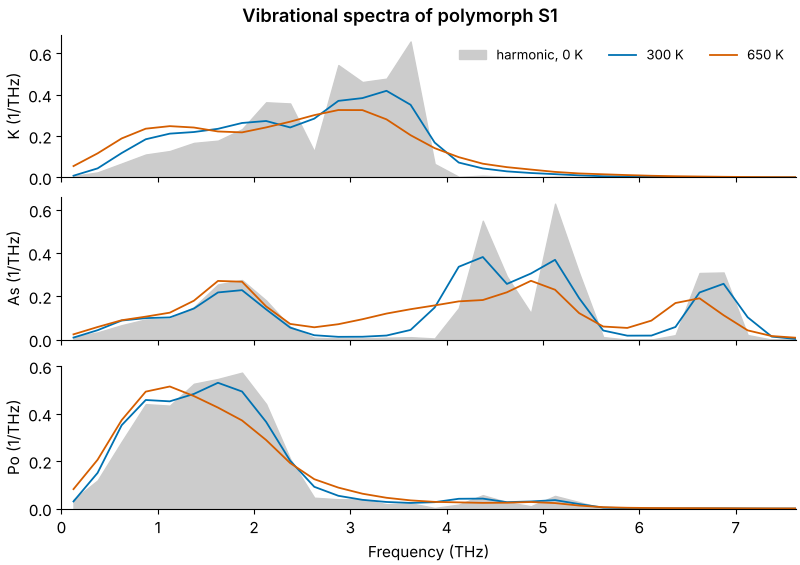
Each element's vibrational spectrum in polymorph S1, from its velocities at 300 and 650 K, over the harmonic spectrum of the same box at 0 K (grey). Each curve has an area of 1.

Each element's mean frequency is the first moment of its spectrum before smoothing, from 0.2 THz to a quarter above the highest harmonic mode. Broad tails count in it, so it can rise while the peaks fall. The table has it in THz, with the error from the scatter between parts of the run, as a root mean square over the temperatures, and its change from the harmonic one.

| Element | Harmonic | 300 K | 400 K | 475 K | 550 K | 650 K |
| --- | --- | --- | --- | --- | --- | --- |
| K | 2.64 | 2.55 ± 0.03 (−3.6%) | 2.52 ± 0.03 (−4.5%) | 2.51 ± 0.03 (−5.2%) | 2.46 ± 0.03 (−7.0%) | 2.42 ± 0.03 (−8.4%) |
| As | 4.11 | 4.09 ± 0.06 (−0.4%) | 4.13 ± 0.06 (+0.7%) | 4.05 ± 0.06 (−1.4%) | 4.14 ± 0.06 (+0.8%) | 3.75 ± 0.06 (−8.6%) |
| Po | 1.67 | 1.68 ± 0.04 (+0.5%) | 1.66 ± 0.04 (−0.5%) | 1.63 ± 0.04 (−2.2%) | 1.63 ± 0.04 (−2.4%) | 1.62 ± 0.04 (−3.0%) |
